# The melt: density, structure, diffusion and viscosity: CoRe6Au, polymorph F1

CoRe6Au is treated as an alloy, with no charges.

Classical molecular dynamics of the melt in a learned interatomic potential, with diffusion from mean squared displacements and viscosity from the Green–Kubo relation. A melt has no memory of a polymorph, so this holds for the composition. The box holds 512 atoms for 82 ps, so the melt cannot part into two liquids or lose a gas as a real one might, and diffusion in so small a box is somewhat too slow. The nuclei are classical, and the potential has no explicit electrons.

A box of 512 atoms was melted at 3740 K and drawn out into a cube. Copies were run at 1.05, 1.2 and 1.35 times 2820 K, from which a slab of polymorph F1 showed signs of melting beside its melt in the runs on the crystal. The melting point may lie well below that. Each settled for 12 ps and was measured for 20 ps at zero pressure, and then ran for 50 ps at its mean volume with a weak thermostat. The time step was 3 fs.

A run is left out if it swelled to over 2.5 times the volume of the crystal at rest, as when something boils off, or if its volume drifted steadily by over 6% from the first three tenths of the measured stretch to the last three. So is any run hotter than one that swelled.

| T (K) | Volume over the crystal's | Drift (%) | Kept |
| --- | --- | --- | --- |
| 2960 | 1.15 ± 0.01 | -0.3 | yes |
| 3380 | 1.17 ± 0.01 | 0.4 | yes |
| 3810 | 1.19 ± 0.01 | -0.2 | yes |

## Density and heat capacity

The enthalpy is measured from the crystal at rest, whose volume is 14.25 Å³ per atom. Errors are from five blocks, and are doubled, since a melt's blocks are correlated. The density is 1.66054 × 171.643/V, where 171.643 is the mean atomic mass.

| T set (K) | T found (K) | Enthalpy (meV/atom) | V (Å³/atom) | Density (g/cm³) |
| --- | --- | --- | --- | --- |
| 2960 | 2930 | 1157.0 ± 21.3 | 16.35 ± 0.04 | 17.429 ± 0.038 |
| 3380 | 3406 | 1343.1 ± 11.8 | 16.72 ± 0.03 | 17.049 ± 0.028 |
| 3810 | 3827 | 1487.7 ± 16.0 | 17.01 ± 0.04 | 16.751 ± 0.038 |

A melt that is still settling, or boiling, shows a drift. These are successive tenths of each measured stretch, as the enthalpy and V.

| Tenth | 2960 K | 3380 K | 3810 K |
| --- | --- | --- | --- |
| 1 | 1200.8, 16.37 | 1362.3, 16.73 | 1506.2, 16.99 |
| 2 | 1170.2, 16.39 | 1345.2, 16.69 | 1485.1, 17.05 |
| 3 | 1165.5, 16.37 | 1311.8, 16.65 | 1488.8, 17.04 |
| 4 | 1144.1, 16.33 | 1353.7, 16.74 | 1461.7, 16.93 |
| 5 | 1160.6, 16.37 | 1328.9, 16.65 | 1494.7, 17.01 |
| 6 | 1138.7, 16.33 | 1330.8, 16.73 | 1504.1, 17.08 |
| 7 | 1168.6, 16.40 | 1350.9, 16.73 | 1482.8, 17.05 |
| 8 | 1175.5, 16.39 | 1369.1, 16.79 | 1443.0, 16.87 |
| 9 | 1140.1, 16.32 | 1350.4, 16.78 | 1496.2, 17.07 |
| 10 | 1105.5, 16.25 | 1327.9, 16.68 | 1514.6, 17.06 |

A straight line's slope is Σ (T − T̄) y / Σ (T − T̄)², with the temperatures found, and its error is from the points' errors or their scatter, whichever is larger. With y = ln V the expansion is 17.84/402809 = 44 ± 4 × 10⁻⁶/K, and with y the enthalpy the heat capacity is 148725/402809 = 0.3692 meV/K per atom, or 4.28 ± 0.35 k.

## Structure

g(r) is the density of one element's atoms at a distance r from another's, over their mean density. It was gathered in steps of 0.05 Å, and is printed in steps of 0.1 Å from the first that isn't empty.

At 2960 K:

| r (Å) | Co–Co | Co–Re | Co–Au | Re–Re | Re–Au | Au–Au |
| --- | --- | --- | --- | --- | --- | --- |
| 1.85 | 0.02 | 0 | 0 | 0 | 0 | 0 |
| 1.95 | 0.11 | 0.01 | 0 | 0 | 0 | 0 |
| 2.05 | 0.51 | 0.10 | 0.01 | 0 | 0 | 0 |
| 2.15 | 1.22 | 0.43 | 0.13 | 0.03 | 0 | 0 |
| 2.25 | 1.93 | 1.05 | 0.50 | 0.25 | 0.02 | 0.12 |
| 2.35 | 2.39 | 1.84 | 1.26 | 0.89 | 0.13 | 0.64 |
| 2.45 | 2.62 | 2.43 | 1.88 | 1.82 | 0.49 | 2.64 |
| 2.55 | 2.32 | 2.60 | 2.30 | 2.58 | 0.94 | 4.71 |
| 2.65 | 1.98 | 2.46 | 2.25 | 2.90 | 1.38 | 6.11 |
| 2.75 | 1.64 | 2.07 | 1.91 | 2.76 | 1.56 | 6.09 |
| 2.85 | 1.25 | 1.68 | 1.67 | 2.40 | 1.49 | 6.00 |
| 2.95 | 0.98 | 1.33 | 1.37 | 1.95 | 1.30 | 5.03 |
| 3.05 | 0.85 | 1.05 | 1.13 | 1.52 | 1.08 | 4.16 |
| 3.15 | 0.75 | 0.83 | 0.92 | 1.17 | 0.90 | 3.46 |
| 3.25 | 0.70 | 0.71 | 0.77 | 0.91 | 0.74 | 2.90 |
| 3.35 | 0.66 | 0.63 | 0.66 | 0.71 | 0.63 | 2.47 |
| 3.45 | 0.57 | 0.58 | 0.62 | 0.62 | 0.55 | 2.19 |
| 3.55 | 0.58 | 0.54 | 0.62 | 0.54 | 0.49 | 2.04 |
| 3.65 | 0.65 | 0.56 | 0.59 | 0.51 | 0.49 | 1.78 |
| 3.75 | 0.68 | 0.58 | 0.56 | 0.51 | 0.48 | 1.70 |
| 3.85 | 0.79 | 0.65 | 0.58 | 0.54 | 0.49 | 1.62 |
| 3.95 | 0.84 | 0.71 | 0.68 | 0.59 | 0.50 | 1.59 |
| 4.05 | 0.93 | 0.83 | 0.74 | 0.68 | 0.54 | 1.51 |
| 4.15 | 1.03 | 0.93 | 0.71 | 0.80 | 0.58 | 1.50 |
| 4.25 | 1.05 | 1.03 | 0.78 | 0.90 | 0.63 | 1.57 |
| 4.35 | 1.10 | 1.10 | 0.80 | 1.03 | 0.70 | 1.55 |
| 4.45 | 1.16 | 1.15 | 0.86 | 1.12 | 0.79 | 1.59 |
| 4.55 | 1.22 | 1.20 | 0.95 | 1.21 | 0.85 | 1.68 |
| 4.65 | 1.16 | 1.23 | 0.98 | 1.24 | 0.90 | 1.65 |
| 4.75 | 1.23 | 1.25 | 1.05 | 1.28 | 0.95 | 1.75 |
| 4.85 | 1.25 | 1.25 | 1.07 | 1.29 | 1.00 | 1.82 |
| 4.95 | 1.26 | 1.25 | 1.14 | 1.29 | 1.04 | 1.83 |
| 5.05 | 1.23 | 1.22 | 1.12 | 1.26 | 1.05 | 1.88 |
| 5.15 | 1.09 | 1.18 | 1.12 | 1.24 | 1.07 | 1.90 |
| 5.25 | 1.03 | 1.13 | 1.09 | 1.22 | 1.05 | 1.84 |
| 5.35 | 0.99 | 1.08 | 1.04 | 1.17 | 1.03 | 1.83 |
| 5.45 | 0.99 | 1.01 | 1.00 | 1.11 | 0.99 | 1.75 |
| 5.55 | 0.88 | 0.97 | 0.95 | 1.05 | 0.96 | 1.66 |
| 5.65 | 0.87 | 0.90 | 0.92 | 0.98 | 0.92 | 1.56 |
| 5.75 | 0.85 | 0.86 | 0.85 | 0.92 | 0.88 | 1.57 |
| 5.85 | 0.84 | 0.83 | 0.87 | 0.87 | 0.83 | 1.42 |
| 5.95 | 0.92 | 0.83 | 0.84 | 0.83 | 0.81 | 1.30 |

At 3380 K:

| r (Å) | Co–Co | Co–Re | Co–Au | Re–Re | Re–Au | Au–Au |
| --- | --- | --- | --- | --- | --- | --- |
| 1.85 | 0.04 | 0 | 0 | 0 | 0 | 0 |
| 1.95 | 0.18 | 0.02 | 0 | 0 | 0 | 0 |
| 2.05 | 0.72 | 0.14 | 0.02 | 0 | 0 | 0 |
| 2.15 | 1.28 | 0.51 | 0.25 | 0.06 | 0 | 0.01 |
| 2.25 | 1.98 | 1.13 | 0.69 | 0.34 | 0.03 | 0.09 |
| 2.35 | 2.37 | 1.78 | 1.39 | 1.01 | 0.21 | 0.78 |
| 2.45 | 2.31 | 2.17 | 2.26 | 1.85 | 0.58 | 2.08 |
| 2.55 | 2.15 | 2.25 | 2.49 | 2.49 | 1.14 | 3.74 |
| 2.65 | 1.80 | 2.17 | 2.49 | 2.67 | 1.54 | 4.93 |
| 2.75 | 1.64 | 1.87 | 2.31 | 2.53 | 1.67 | 4.97 |
| 2.85 | 1.48 | 1.53 | 1.99 | 2.23 | 1.55 | 4.62 |
| 2.95 | 1.19 | 1.29 | 1.55 | 1.88 | 1.38 | 3.96 |
| 3.05 | 0.86 | 1.04 | 1.40 | 1.49 | 1.18 | 3.52 |
| 3.15 | 0.83 | 0.85 | 1.09 | 1.20 | 0.99 | 2.81 |
| 3.25 | 0.75 | 0.75 | 0.99 | 0.96 | 0.83 | 2.34 |
| 3.35 | 0.74 | 0.67 | 0.90 | 0.78 | 0.70 | 2.24 |
| 3.45 | 0.74 | 0.61 | 0.80 | 0.67 | 0.64 | 1.81 |
| 3.55 | 0.71 | 0.60 | 0.78 | 0.61 | 0.59 | 1.67 |
| 3.65 | 0.71 | 0.61 | 0.77 | 0.56 | 0.57 | 1.41 |
| 3.75 | 0.78 | 0.62 | 0.79 | 0.56 | 0.54 | 1.50 |
| 3.85 | 0.83 | 0.66 | 0.70 | 0.58 | 0.56 | 1.34 |
| 3.95 | 0.86 | 0.72 | 0.75 | 0.64 | 0.57 | 1.30 |
| 4.05 | 0.92 | 0.79 | 0.76 | 0.70 | 0.61 | 1.30 |
| 4.15 | 0.91 | 0.89 | 0.86 | 0.78 | 0.64 | 1.20 |
| 4.25 | 1.10 | 0.95 | 0.88 | 0.88 | 0.71 | 1.22 |
| 4.35 | 1.09 | 1.01 | 0.96 | 0.99 | 0.77 | 1.39 |
| 4.45 | 1.17 | 1.08 | 1.07 | 1.07 | 0.83 | 1.27 |
| 4.55 | 1.21 | 1.13 | 1.04 | 1.14 | 0.88 | 1.31 |
| 4.65 | 1.22 | 1.16 | 1.11 | 1.21 | 0.94 | 1.40 |
| 4.75 | 1.17 | 1.18 | 1.20 | 1.23 | 0.98 | 1.42 |
| 4.85 | 1.16 | 1.19 | 1.22 | 1.24 | 1.02 | 1.48 |
| 4.95 | 1.26 | 1.19 | 1.20 | 1.24 | 1.07 | 1.48 |
| 5.05 | 1.13 | 1.16 | 1.21 | 1.25 | 1.09 | 1.45 |
| 5.15 | 1.08 | 1.14 | 1.20 | 1.23 | 1.12 | 1.57 |
| 5.25 | 1.05 | 1.11 | 1.19 | 1.19 | 1.10 | 1.56 |
| 5.35 | 1.04 | 1.04 | 1.13 | 1.15 | 1.07 | 1.56 |
| 5.45 | 0.99 | 1.02 | 1.10 | 1.10 | 1.05 | 1.39 |
| 5.55 | 0.94 | 0.98 | 1.03 | 1.04 | 0.99 | 1.36 |
| 5.65 | 0.88 | 0.90 | 1.01 | 0.99 | 0.96 | 1.32 |
| 5.75 | 0.87 | 0.88 | 0.97 | 0.94 | 0.93 | 1.26 |
| 5.85 | 0.89 | 0.86 | 0.96 | 0.89 | 0.88 | 1.15 |
| 5.95 | 0.93 | 0.84 | 0.97 | 0.87 | 0.86 | 1.16 |

At 3810 K:

| r (Å) | Co–Co | Co–Re | Co–Au | Re–Re | Re–Au | Au–Au |
| --- | --- | --- | --- | --- | --- | --- |
| 1.75 | 0.02 | 0 | 0 | 0 | 0 | 0 |
| 1.85 | 0.05 | 0 | 0 | 0 | 0 | 0 |
| 1.95 | 0.24 | 0.03 | 0 | 0 | 0 | 0 |
| 2.05 | 0.68 | 0.20 | 0.04 | 0.01 | 0 | 0 |
| 2.15 | 1.34 | 0.57 | 0.28 | 0.09 | 0.01 | 0.03 |
| 2.25 | 1.84 | 1.16 | 0.83 | 0.44 | 0.05 | 0.21 |
| 2.35 | 2.18 | 1.76 | 1.62 | 1.13 | 0.26 | 0.81 |
| 2.45 | 2.16 | 2.10 | 2.30 | 1.89 | 0.65 | 2.40 |
| 2.55 | 1.78 | 2.17 | 2.56 | 2.42 | 1.13 | 3.68 |
| 2.65 | 1.64 | 2.05 | 2.49 | 2.56 | 1.47 | 4.49 |
| 2.75 | 1.58 | 1.81 | 2.21 | 2.42 | 1.57 | 4.50 |
| 2.85 | 1.36 | 1.56 | 1.96 | 2.10 | 1.54 | 4.30 |
| 2.95 | 1.10 | 1.26 | 1.64 | 1.80 | 1.33 | 3.71 |
| 3.05 | 0.96 | 1.05 | 1.38 | 1.46 | 1.13 | 3.06 |
| 3.15 | 0.78 | 0.88 | 1.24 | 1.19 | 0.96 | 2.80 |
| 3.25 | 0.78 | 0.76 | 1.08 | 0.96 | 0.85 | 2.25 |
| 3.35 | 0.68 | 0.69 | 0.98 | 0.83 | 0.75 | 2.01 |
| 3.45 | 0.69 | 0.65 | 0.85 | 0.72 | 0.65 | 1.70 |
| 3.55 | 0.73 | 0.62 | 0.89 | 0.65 | 0.61 | 1.64 |
| 3.65 | 0.67 | 0.62 | 0.82 | 0.61 | 0.60 | 1.52 |
| 3.75 | 0.77 | 0.64 | 0.83 | 0.61 | 0.60 | 1.37 |
| 3.85 | 0.80 | 0.67 | 0.83 | 0.63 | 0.60 | 1.38 |
| 3.95 | 0.84 | 0.74 | 0.79 | 0.67 | 0.60 | 1.35 |
| 4.05 | 0.92 | 0.80 | 0.83 | 0.73 | 0.61 | 1.30 |
| 4.15 | 0.94 | 0.87 | 0.89 | 0.82 | 0.65 | 1.27 |
| 4.25 | 0.98 | 0.94 | 0.93 | 0.90 | 0.71 | 1.34 |
| 4.35 | 1.01 | 1.01 | 1.01 | 0.98 | 0.76 | 1.40 |
| 4.45 | 1.12 | 1.08 | 1.05 | 1.06 | 0.81 | 1.28 |
| 4.55 | 1.12 | 1.11 | 1.03 | 1.11 | 0.87 | 1.33 |
| 4.65 | 1.10 | 1.13 | 1.13 | 1.17 | 0.94 | 1.44 |
| 4.75 | 1.18 | 1.16 | 1.16 | 1.20 | 0.97 | 1.43 |
| 4.85 | 1.16 | 1.17 | 1.18 | 1.22 | 1.02 | 1.46 |
| 4.95 | 1.22 | 1.18 | 1.23 | 1.24 | 1.04 | 1.56 |
| 5.05 | 1.05 | 1.15 | 1.26 | 1.23 | 1.07 | 1.48 |
| 5.15 | 1.09 | 1.11 | 1.20 | 1.21 | 1.07 | 1.49 |
| 5.25 | 1.03 | 1.08 | 1.18 | 1.17 | 1.07 | 1.49 |
| 5.35 | 0.96 | 1.05 | 1.17 | 1.15 | 1.05 | 1.51 |
| 5.45 | 0.98 | 1.02 | 1.11 | 1.10 | 1.01 | 1.36 |
| 5.55 | 0.95 | 0.97 | 1.07 | 1.05 | 0.98 | 1.42 |
| 5.65 | 0.90 | 0.92 | 1.04 | 0.99 | 0.94 | 1.30 |
| 5.75 | 0.88 | 0.89 | 1.03 | 0.96 | 0.91 | 1.32 |
| 5.85 | 0.82 | 0.88 | 1.04 | 0.92 | 0.90 | 1.19 |
| 5.95 | 0.85 | 0.88 | 1.00 | 0.89 | 0.87 | 1.16 |

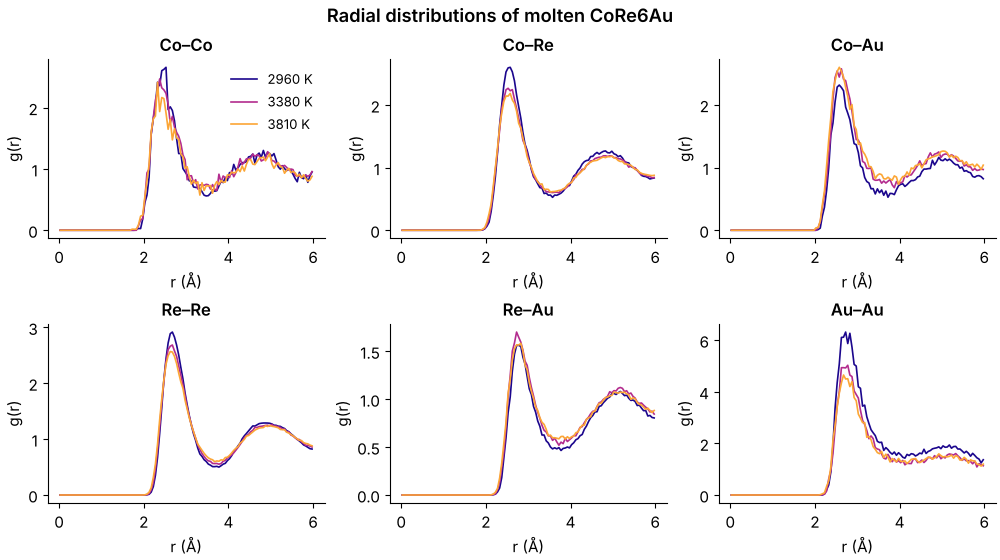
The radial distribution of each pair of elements in molten CoRe6Au, at 2960, 3380 and 3810 K.

The number of neighbours is the integral of 4πr²ρ g(r) out to the minimum after the first peak, on the finer steps. A peak under 0.8 doesn't count, and a pair is left out unless g(r), smoothed, then falls to under 1 and under 0.6 of the peak within the range gathered.

| T (K) | Pair | Peak (Å) | Height | Minimum (Å) | Of the second round the first | Of the first round the second |
| --- | --- | --- | --- | --- | --- | --- |
| 2960 | Co–Co | 2.53 | 2.7 | 3.50 | 1.38 | 1.38 |
| 3380 | Co–Co | 2.38 | 2.5 | 3.65 | 1.53 | 1.53 |
| 3810 | Co–Co | 2.33 | 2.4 | 3.45 | 1.26 | 1.26 |
| 2960 | Co–Re | 2.58 | 2.6 | 3.60 | 8.87 | 1.48 |
| 3380 | Co–Re | 2.53 | 2.3 | 3.65 | 8.56 | 1.43 |
| 3810 | Co–Re | 2.58 | 2.2 | 3.60 | 8.16 | 1.36 |
| 2960 | Co–Au | 2.58 | 2.3 | 3.75 | 1.48 | 1.48 |
| 3380 | Co–Au | 2.62 | 2.6 | 3.90 | 1.90 | 1.90 |
| 3810 | Co–Au | 2.58 | 2.6 | 4.00 | 2.08 | 2.08 |
| 2960 | Re–Re | 2.68 | 2.9 | 3.75 | 10.35 | 10.35 |
| 3380 | Re–Re | 2.68 | 2.7 | 3.75 | 10.08 | 10.08 |
| 3810 | Re–Re | 2.62 | 2.6 | 3.75 | 9.93 | 9.93 |
| 2960 | Re–Au | 2.78 | 1.6 | 3.80 | 1.10 | 6.61 |
| 3380 | Re–Au | 2.73 | 1.7 | 3.75 | 1.17 | 6.99 |
| 3810 | Re–Au | 2.83 | 1.6 | 3.70 | 1.11 | 6.65 |

## Diffusion

The mean squared displacement of Co, in Å²:

| Time (ps) | 2960 K | 3380 K | 3810 K |
| --- | --- | --- | --- |
| 0.1 | 0.48 | 0.59 | 0.69 |
| 0.2 | 0.73 | 0.96 | 1.19 |
| 0.3 | 0.97 | 1.33 | 1.68 |
| 0.4 | 1.20 | 1.69 | 2.16 |
| 0.7 | 1.86 | 2.75 | 3.63 |
| 1.2 | 2.93 | 4.51 | 6.07 |
| 1.9 | 4.43 | 6.96 | 9.39 |
| 3.1 | 6.99 | 11.12 | 14.91 |
| 5.0 | 11.10 | 17.87 | 23.58 |
| 7.5 | 16.69 | 27.16 | 35.14 |
| 10.0 | 22.08 | 35.17 | 46.56 |
| 12.5 | 27.04 | 43.75 | 57.68 |
| 15.0 | 32.29 | 52.55 | 68.30 |
| 17.5 | 37.39 | 59.79 | 79.27 |
| 20.0 | 42.38 | 67.44 | 88.44 |

The mean squared displacement of Re, in Å²:

| Time (ps) | 2960 K | 3380 K | 3810 K |
| --- | --- | --- | --- |
| 0.1 | 0.25 | 0.29 | 0.33 |
| 0.2 | 0.49 | 0.60 | 0.72 |
| 0.3 | 0.66 | 0.85 | 1.05 |
| 0.4 | 0.80 | 1.08 | 1.37 |
| 0.7 | 1.25 | 1.77 | 2.34 |
| 1.2 | 1.96 | 2.91 | 3.97 |
| 1.9 | 2.93 | 4.48 | 6.26 |
| 3.1 | 4.59 | 7.15 | 10.15 |
| 5.0 | 7.19 | 11.37 | 16.22 |
| 7.5 | 10.78 | 17.01 | 24.18 |
| 10.0 | 14.31 | 22.41 | 31.83 |
| 12.5 | 17.75 | 27.74 | 39.65 |
| 15.0 | 21.31 | 33.28 | 47.68 |
| 17.5 | 24.61 | 38.69 | 55.95 |
| 20.0 | 27.69 | 43.96 | 63.76 |

The mean squared displacement of Au, in Å²:

| Time (ps) | 2960 K | 3380 K | 3810 K |
| --- | --- | --- | --- |
| 0.1 | 0.27 | 0.30 | 0.35 |
| 0.2 | 0.64 | 0.73 | 0.86 |
| 0.3 | 0.95 | 1.11 | 1.34 |
| 0.4 | 1.24 | 1.46 | 1.80 |
| 0.7 | 2.02 | 2.47 | 3.15 |
| 1.2 | 3.28 | 4.13 | 5.37 |
| 1.9 | 4.99 | 6.34 | 8.46 |
| 3.1 | 7.88 | 9.87 | 13.77 |
| 5.0 | 11.98 | 15.01 | 21.74 |
| 7.5 | 17.16 | 21.74 | 31.72 |
| 10.0 | 22.08 | 27.48 | 40.88 |
| 12.5 | 26.68 | 33.97 | 50.08 |
| 15.0 | 31.63 | 40.37 | 59.25 |
| 17.5 | 36.21 | 46.13 | 68.47 |
| 20.0 | 40.46 | 52.45 | 76.53 |

D is a sixth of the slope between a tenth and four tenths of the run, with an error from resampling the atoms. The table has it in 10⁻⁵ cm²/s, which is a tenth of an Å²/ps.

| Element | 2960 K | 3380 K | 3810 K |
| --- | --- | --- | --- |
| Co | 3.45 ± 0.33 | 5.49 ± 0.43 | 7.23 ± 0.51 |
| Re | 2.28 ± 0.07 | 3.61 ± 0.13 | 5.27 ± 0.17 |
| Au | 3.16 ± 0.28 | 4.13 ± 0.28 | 6.08 ± 0.53 |

## Viscosity

The viscosity is V/kT times the integral of a shear stress's correlation with itself. Five independent shear stresses were followed, each in two halves of the run, and the error is the standard error of those ten. The table has the integral in mPa s against its upper limit.

| Limit (ps) | 2960 K | 3380 K | 3810 K |
| --- | --- | --- | --- |
| 0.2 | 6.52 ± 0.25 | 4.54 ± 0.36 | 4.34 ± 0.08 |
| 0.4 | 8.01 ± 0.56 | 5.17 ± 0.56 | 4.88 ± 0.18 |
| 0.6 | 8.44 ± 0.65 | 5.18 ± 0.72 | 4.97 ± 0.35 |
| 0.8 | 8.39 ± 0.54 | 5.33 ± 0.80 | 4.92 ± 0.48 |
| 1.0 | 8.20 ± 0.53 | 5.50 ± 0.85 | 4.77 ± 0.48 |
| 1.2 | 7.81 ± 0.63 | 5.32 ± 0.91 | 4.47 ± 0.59 |
| 1.4 | 7.58 ± 0.71 | 5.27 ± 0.94 | 4.32 ± 0.64 |
| 1.6 | 7.45 ± 0.74 | 5.28 ± 1.04 | 4.25 ± 0.68 |
| 1.8 | 7.08 ± 0.81 | 5.40 ± 1.16 | 4.41 ± 0.76 |
| 2.0 | 6.89 ± 0.93 | 5.07 ± 1.22 | 4.33 ± 0.94 |
| 2.2 | 6.87 ± 0.93 | 4.95 ± 1.29 | 4.23 ± 1.07 |
| 2.4 | 6.86 ± 0.90 | 4.64 ± 1.32 | 4.47 ± 1.19 |
| 2.6 | 6.96 ± 0.97 | 4.38 ± 1.36 | 4.58 ± 1.19 |
| 2.8 | 7.01 ± 1.01 | 4.30 ± 1.37 | 4.66 ± 1.23 |
| 3.0 | 6.93 ± 1.16 | 4.39 ± 1.43 | 4.54 ± 1.31 |
| 3.2 | 7.10 ± 1.15 | 4.41 ± 1.46 | 4.37 ± 1.39 |
| 3.4 | 7.47 ± 1.23 | 4.53 ± 1.56 | 4.79 ± 1.53 |
| 3.6 | 7.99 ± 1.27 | 4.57 ± 1.70 | 4.91 ± 1.62 |
| 3.8 | 8.61 ± 1.24 | 4.51 ± 1.76 | 4.84 ± 1.60 |
| 4.0 | 9.73 ± 1.24 | 4.99 ± 1.75 | 4.99 ± 1.58 |

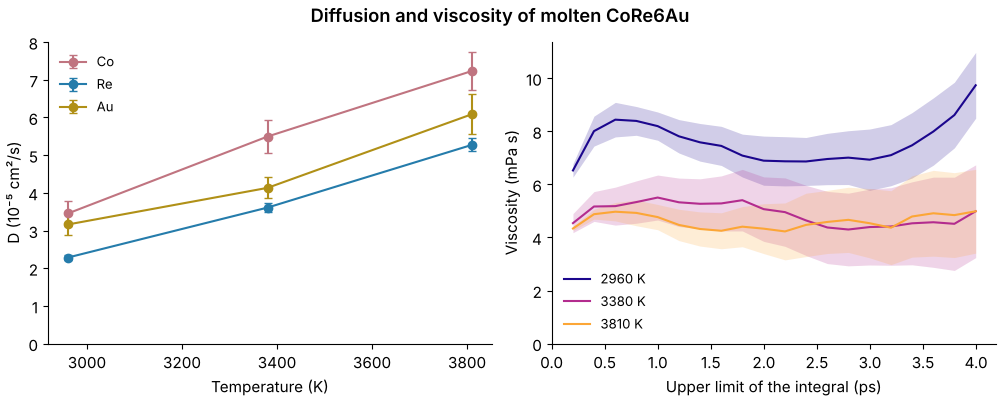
Each element's diffusion coefficient in molten CoRe6Au against temperature (left), and the Green–Kubo integral of its shear stress with its standard error (right). Its noise grows with the limit, so a viscosity is read from the first stretch that rises by under 15%, if there is one, and leaves out any later drift.

Noise grows with the limit, so the value taken is the mean over the first stretch, from 0.6, 1, 1.4 or 2 ps to twice that, in which the integral rises by under 15%. Half that stretch's change is added to its error in quadrature. Failing such a stretch the last is used, and gives only a lower limit if the rise is larger than the error. At 2960 K it is 8.21 ± 0.67 mPa s, from 0.6 to 1.2 ps. At 3380 K it is 5.34 ± 0.82 mPa s, from 0.6 to 1.2 ps. At 3810 K it is 4.78 ± 0.54 mPa s, from 0.6 to 1.2 ps.
